# The melt: density, structure, diffusion and viscosity: Ca3Cr2Ga2O3F18, polymorph F1

The nominal charges in Ca3Cr2Ga2O3F18 are Ca +2, Cr +6, Ga +3, O -2 and F -1.

Classical molecular dynamics of the melt in a learned interatomic potential, with diffusion from mean squared displacements and viscosity from the Green–Kubo relation. A melt has no memory of a polymorph, so this holds for the composition. The box holds 336 atoms for 82 ps, so the melt cannot part into two liquids or lose a gas as a real one might, and diffusion in so small a box is somewhat too slow. The nuclei are classical, and the potential has no explicit electrons.

A box of 336 atoms was melted at 1600 K and drawn out into a cube. Copies were run at 1.05, 1.2 and 1.35 times 1110 K, from which a slab of polymorph F1 showed signs of melting beside its melt in the runs on the crystal. The melting point may lie well below that. Each settled for 12 ps and was measured for 20 ps at zero pressure, and then ran for 50 ps at its mean volume with a weak thermostat. The time step was 2 fs.

A run is left out if it swelled to over 2.5 times the volume of the crystal at rest, as when something boils off, or if its volume drifted steadily by over 6% from the first three tenths of the measured stretch to the last three. So is any run hotter than one that swelled.

| T (K) | Volume over the crystal's | Drift (%) | Kept |
| --- | --- | --- | --- |
| 1170 | 1.29 ± 0.03 | 4.2 | yes |
| 1330 | 1.40 ± 0.02 | 1.3 | yes |
| 1500 | 1.42 ± 0.06 | 7.3 | no |

At 1170 K the volume still changed by over 3%, so the values there are rough.

## Density and heat capacity

The enthalpy is measured from the crystal at rest, whose volume is 13.81 Å³ per atom. Errors are from five blocks, and are doubled, since a melt's blocks are correlated. The density is 1.66054 × 26.916/V, where 26.916 is the mean atomic mass.

| T set (K) | T found (K) | Enthalpy (meV/atom) | V (Å³/atom) | Density (g/cm³) |
| --- | --- | --- | --- | --- |
| 1170 | 1196 | 387.4 ± 6.5 | 17.83 ± 0.45 | 2.507 ± 0.063 |
| 1330 | 1323 | 427.3 ± 3.6 | 19.32 ± 0.31 | 2.313 ± 0.037 |

A melt that is still settling, or boiling, shows a drift. These are successive tenths of each measured stretch, as the enthalpy and V.

| Tenth | 1170 K | 1330 K |
| --- | --- | --- |
| 1 | 377.9, 17.91 | 430.0, 19.46 |
| 2 | 389.6, 17.37 | 425.7, 19.64 |
| 3 | 390.5, 17.33 | 418.2, 18.48 |
| 4 | 385.2, 17.33 | 425.5, 18.97 |
| 5 | 382.0, 17.46 | 433.8, 19.37 |
| 6 | 382.9, 17.52 | 431.9, 19.35 |
| 7 | 395.2, 18.58 | 433.0, 19.62 |
| 8 | 404.3, 18.50 | 418.4, 19.56 |
| 9 | 397.2, 18.34 | 431.4, 19.75 |
| 10 | 368.8, 17.98 | 425.1, 19.03 |

A straight line's slope is Σ (T − T̄) y / Σ (T − T̄)², with the temperatures found, and its error is from the points' errors or their scatter, whichever is larger. With y = ln V the expansion is 5.10/8064 = 632 ± 236 × 10⁻⁶/K, and with y the enthalpy the heat capacity is 2536/8064 = 0.3144 meV/K per atom, or 3.65 ± 0.68 k.

## Structure

g(r) is the density of one element's atoms at a distance r from another's, over their mean density. It was gathered in steps of 0.05 Å, and is printed in steps of 0.1 Å from the first that isn't empty.

At 1170 K:

| r (Å) | O–O | O–F | O–Ca | O–Cr | O–Ga | F–F | F–Ca | F–Cr | F–Ga | Ca–Ca | Ca–Cr | Ca–Ga | Cr–Cr | Cr–Ga | Ga–Ga |
| --- | --- | --- | --- | --- | --- | --- | --- | --- | --- | --- | --- | --- | --- | --- | --- |
| 1.15 | 24.32 | 0 | 0 | 0 | 0 | 0 | 0 | 0 | 0 | 0 | 0 | 0 | 0 | 0 | 0 |
| 1.25 | 35.72 | 0 | 0 | 0 | 0 | 0 | 0 | 0 | 0 | 0 | 0 | 0 | 0 | 0 | 0 |
| 1.35 | 0.20 | 0 | 0 | 0 | 0 | 0 | 0 | 0 | 0 | 0 | 0 | 0 | 0 | 0 | 0 |
| 1.45 | 0 | 0 | 0 | 5.01 | 0 | 0 | 0 | 0 | 0 | 0 | 0 | 0 | 0 | 0 | 0 |
| 1.55 | 0 | 0 | 0 | 18.44 | 0 | 0 | 0 | 0.03 | 0.02 | 0 | 0 | 0 | 0 | 0 | 0 |
| 1.65 | 0 | 0 | 0 | 4.12 | 0 | 0 | 0 | 1.05 | 1.86 | 0 | 0 | 0 | 0 | 0 | 0 |
| 1.75 | 0 | 0 | 0 | 0.06 | 0 | 0 | 0 | 6.27 | 9.56 | 0 | 0 | 0 | 0 | 0 | 0 |
| 1.85 | 0 | 0 | 0 | 0 | 0 | 0 | 0.02 | 10.75 | 10.86 | 0 | 0 | 0 | 0 | 0 | 0 |
| 1.95 | 0 | 0 | 0 | 0 | 0 | 0 | 0.36 | 7.65 | 5.65 | 0 | 0 | 0 | 0 | 0 | 0 |
| 2.05 | 0.03 | 0.01 | 0 | 0.01 | 0 | 0.01 | 1.81 | 3.47 | 2.16 | 0 | 0 | 0 | 0 | 0 | 0 |
| 2.15 | 0.06 | 0.04 | 0.01 | 0 | 0 | 0.09 | 4.12 | 1.27 | 0.94 | 0 | 0 | 0 | 0 | 0 | 0 |
| 2.25 | 0.19 | 0.15 | 0.01 | 0.01 | 0.01 | 0.40 | 5.07 | 0.45 | 0.43 | 0 | 0 | 0 | 0 | 0 | 0 |
| 2.35 | 0.43 | 0.42 | 0.04 | 0 | 0.02 | 1.03 | 4.40 | 0.21 | 0.25 | 0 | 0 | 0 | 0 | 0 | 0 |
| 2.45 | 0.65 | 0.83 | 0.03 | 0.01 | 0.01 | 1.83 | 3.14 | 0.12 | 0.20 | 0 | 0 | 0 | 0 | 0 | 0 |
| 2.55 | 0.98 | 1.25 | 0.06 | 0 | 0.02 | 2.29 | 2.18 | 0.10 | 0.17 | 0 | 0 | 0 | 0 | 0 | 0 |
| 2.65 | 1.14 | 1.20 | 0.10 | 0.02 | 0.03 | 2.57 | 1.49 | 0.08 | 0.16 | 0 | 0 | 0 | 0 | 0 | 0.02 |
| 2.75 | 1.60 | 1.11 | 0.14 | 0 | 0.06 | 2.45 | 1.03 | 0.07 | 0.14 | 0 | 0.01 | 0.01 | 0.02 | 0.03 | 0.02 |
| 2.85 | 1.65 | 0.93 | 0.15 | 0.02 | 0.04 | 2.12 | 0.76 | 0.09 | 0.20 | 0 | 0.06 | 0.05 | 0 | 0.06 | 0.05 |
| 2.95 | 1.68 | 0.76 | 0.19 | 0.12 | 0.14 | 1.78 | 0.64 | 0.12 | 0.23 | 0 | 0.21 | 0.17 | 0.06 | 0.26 | 0.23 |
| 3.05 | 1.97 | 0.68 | 0.17 | 0.14 | 0.16 | 1.49 | 0.58 | 0.17 | 0.30 | 0.01 | 0.64 | 0.35 | 0.14 | 0.36 | 0.36 |
| 3.15 | 2.17 | 0.60 | 0.25 | 0.18 | 0.24 | 1.25 | 0.53 | 0.23 | 0.37 | 0.06 | 1.10 | 0.95 | 0.45 | 0.49 | 0.41 |
| 3.25 | 1.86 | 0.62 | 0.32 | 0.26 | 0.30 | 1.07 | 0.52 | 0.34 | 0.45 | 0.14 | 1.95 | 1.57 | 0.34 | 0.64 | 0.60 |
| 3.35 | 1.83 | 0.60 | 0.30 | 0.45 | 0.37 | 0.99 | 0.54 | 0.45 | 0.57 | 0.40 | 2.30 | 2.31 | 0.63 | 0.99 | 0.80 |
| 3.45 | 2.01 | 0.62 | 0.43 | 0.47 | 0.41 | 0.93 | 0.60 | 0.62 | 0.66 | 0.54 | 2.68 | 2.52 | 0.89 | 1.16 | 1.15 |
| 3.55 | 2.23 | 0.66 | 0.47 | 0.59 | 0.66 | 0.91 | 0.63 | 0.70 | 0.79 | 1.01 | 2.81 | 2.86 | 1.48 | 1.66 | 1.65 |
| 3.65 | 1.97 | 0.65 | 0.51 | 0.73 | 0.71 | 0.94 | 0.68 | 0.87 | 0.87 | 1.20 | 2.83 | 3.42 | 2.07 | 1.93 | 1.68 |
| 3.75 | 2.00 | 0.65 | 0.65 | 0.90 | 0.81 | 0.96 | 0.80 | 0.97 | 1.02 | 1.64 | 3.09 | 3.68 | 1.71 | 1.82 | 1.19 |
| 3.85 | 2.05 | 0.64 | 0.69 | 0.95 | 0.80 | 0.91 | 0.86 | 1.05 | 1.09 | 1.65 | 3.24 | 3.88 | 1.39 | 1.38 | 1.27 |
| 3.95 | 1.79 | 0.65 | 0.77 | 1.03 | 0.90 | 0.85 | 0.94 | 1.14 | 1.22 | 1.90 | 3.05 | 3.64 | 0.82 | 0.79 | 0.80 |
| 4.05 | 1.90 | 0.67 | 0.77 | 1.11 | 0.97 | 0.82 | 1.06 | 1.21 | 1.28 | 1.87 | 2.59 | 2.90 | 0.61 | 0.66 | 0.83 |
| 4.15 | 1.79 | 0.70 | 0.90 | 1.30 | 0.92 | 0.81 | 1.10 | 1.31 | 1.36 | 1.79 | 2.07 | 2.02 | 0.45 | 0.49 | 0.62 |
| 4.25 | 1.85 | 0.69 | 0.95 | 1.25 | 1.01 | 0.84 | 1.18 | 1.40 | 1.38 | 1.59 | 1.50 | 1.39 | 0.43 | 0.55 | 0.73 |
| 4.35 | 1.64 | 0.69 | 1.04 | 1.21 | 1.01 | 0.88 | 1.27 | 1.40 | 1.42 | 1.51 | 1.02 | 0.99 | 0.43 | 0.63 | 0.87 |
| 4.45 | 1.51 | 0.73 | 1.05 | 1.13 | 0.97 | 0.91 | 1.37 | 1.40 | 1.42 | 1.26 | 0.74 | 0.79 | 0.58 | 0.62 | 0.74 |
| 4.55 | 1.54 | 0.75 | 1.06 | 1.20 | 0.99 | 0.94 | 1.49 | 1.34 | 1.31 | 1.09 | 0.65 | 0.70 | 0.59 | 0.75 | 0.84 |
| 4.65 | 1.63 | 0.78 | 1.17 | 1.14 | 0.94 | 0.98 | 1.49 | 1.26 | 1.26 | 0.89 | 0.60 | 0.58 | 0.64 | 0.90 | 0.87 |
| 4.75 | 1.51 | 0.85 | 1.05 | 1.10 | 1.00 | 1.06 | 1.55 | 1.16 | 1.19 | 0.92 | 0.48 | 0.52 | 0.71 | 0.94 | 0.93 |
| 4.85 | 1.44 | 0.87 | 1.07 | 0.98 | 0.97 | 1.07 | 1.47 | 1.06 | 1.09 | 0.84 | 0.55 | 0.65 | 0.82 | 1.03 | 1.11 |
| 4.95 | 1.36 | 0.90 | 0.96 | 1.00 | 0.87 | 1.11 | 1.38 | 1.00 | 1.02 | 0.70 | 0.54 | 0.60 | 0.82 | 1.11 | 1.19 |
| 5.05 | 1.40 | 0.95 | 0.94 | 0.94 | 0.88 | 1.14 | 1.29 | 0.94 | 0.97 | 0.76 | 0.60 | 0.58 | 1.11 | 1.29 | 1.16 |
| 5.15 | 1.40 | 0.95 | 0.91 | 0.87 | 0.89 | 1.15 | 1.17 | 0.88 | 0.98 | 0.76 | 0.61 | 0.64 | 1.07 | 1.31 | 1.07 |
| 5.25 | 1.44 | 0.94 | 0.90 | 0.89 | 0.83 | 1.16 | 1.08 | 0.93 | 0.97 | 0.76 | 0.63 | 0.68 | 1.20 | 1.37 | 1.13 |
| 5.35 | 1.41 | 0.96 | 0.83 | 0.78 | 0.92 | 1.16 | 1.00 | 0.94 | 0.98 | 0.92 | 0.67 | 0.78 | 1.26 | 1.36 | 1.05 |
| 5.45 | 1.31 | 0.97 | 0.84 | 0.85 | 0.87 | 1.13 | 0.97 | 0.97 | 1.01 | 0.84 | 0.72 | 0.74 | 1.13 | 1.34 | 1.11 |
| 5.55 | 1.23 | 0.96 | 0.78 | 0.90 | 0.91 | 1.14 | 0.93 | 0.97 | 1.02 | 0.89 | 0.81 | 0.74 | 1.28 | 1.30 | 1.19 |
| 5.65 | 1.25 | 0.97 | 0.75 | 0.85 | 0.81 | 1.08 | 0.94 | 1.00 | 1.03 | 0.95 | 0.76 | 0.79 | 1.20 | 1.35 | 1.14 |
| 5.75 | 1.19 | 0.97 | 0.74 | 0.84 | 0.91 | 1.06 | 0.89 | 0.99 | 1.02 | 0.96 | 0.84 | 0.88 | 1.20 | 1.31 | 1.12 |
| 5.85 | 1.20 | 0.95 | 0.77 | 0.92 | 0.91 | 1.06 | 0.91 | 0.97 | 1.03 | 1.14 | 0.91 | 0.88 | 1.26 | 1.28 | 1.10 |
| 5.95 | 1.11 | 0.93 | 0.77 | 0.88 | 0.90 | 1.04 | 0.90 | 1.01 | 1.00 | 1.10 | 0.95 | 0.94 | 1.25 | 1.24 | 1.06 |

At 1330 K:

| r (Å) | O–O | O–F | O–Ca | O–Cr | O–Ga | F–F | F–Ca | F–Cr | F–Ga | Ca–Ca | Ca–Cr | Ca–Ga | Cr–Cr | Cr–Ga | Ga–Ga |
| --- | --- | --- | --- | --- | --- | --- | --- | --- | --- | --- | --- | --- | --- | --- | --- |
| 1.15 | 25.94 | 0 | 0 | 0 | 0 | 0 | 0 | 0 | 0 | 0 | 0 | 0 | 0 | 0 | 0 |
| 1.25 | 35.96 | 0 | 0 | 0 | 0 | 0 | 0 | 0 | 0 | 0 | 0 | 0 | 0 | 0 | 0 |
| 1.35 | 2.83 | 0 | 0 | 0.03 | 0 | 0 | 0 | 0 | 0 | 0 | 0 | 0 | 0 | 0 | 0 |
| 1.45 | 0 | 0 | 0 | 4.73 | 0 | 0 | 0 | 0 | 0 | 0 | 0 | 0 | 0 | 0 | 0 |
| 1.55 | 0 | 0 | 0 | 20.67 | 0 | 0 | 0 | 0.03 | 0.07 | 0 | 0 | 0 | 0 | 0 | 0 |
| 1.65 | 0 | 0 | 0 | 4.25 | 0 | 0 | 0 | 1.38 | 2.77 | 0 | 0 | 0 | 0 | 0 | 0 |
| 1.75 | 0 | 0 | 0 | 0.18 | 0 | 0 | 0 | 7.08 | 10.72 | 0 | 0 | 0 | 0 | 0 | 0 |
| 1.85 | 0 | 0 | 0 | 0 | 0 | 0 | 0.03 | 10.92 | 10.60 | 0 | 0 | 0 | 0 | 0 | 0 |
| 1.95 | 0 | 0 | 0 | 0 | 0 | 0 | 0.53 | 7.93 | 5.27 | 0 | 0 | 0 | 0 | 0 | 0 |
| 2.05 | 0.01 | 0 | 0 | 0 | 0 | 0.02 | 2.18 | 3.66 | 2.14 | 0 | 0 | 0 | 0 | 0 | 0 |
| 2.15 | 0.07 | 0.04 | 0 | 0 | 0 | 0.13 | 4.27 | 1.36 | 0.94 | 0 | 0 | 0 | 0 | 0 | 0 |
| 2.25 | 0.21 | 0.15 | 0.01 | 0 | 0 | 0.46 | 5.11 | 0.55 | 0.50 | 0 | 0 | 0 | 0 | 0 | 0 |
| 2.35 | 0.44 | 0.39 | 0.01 | 0 | 0.01 | 1.09 | 4.34 | 0.24 | 0.33 | 0 | 0 | 0 | 0 | 0 | 0 |
| 2.45 | 0.67 | 0.77 | 0.07 | 0 | 0.02 | 1.86 | 3.24 | 0.13 | 0.24 | 0 | 0 | 0 | 0 | 0 | 0 |
| 2.55 | 0.98 | 1.12 | 0.07 | 0.01 | 0.01 | 2.37 | 2.29 | 0.12 | 0.20 | 0 | 0 | 0 | 0 | 0 | 0 |
| 2.65 | 1.08 | 1.14 | 0.12 | 0.01 | 0.01 | 2.48 | 1.63 | 0.07 | 0.20 | 0 | 0.01 | 0 | 0 | 0.02 | 0.04 |
| 2.75 | 1.25 | 1.10 | 0.12 | 0.03 | 0.06 | 2.43 | 1.20 | 0.08 | 0.21 | 0 | 0.02 | 0.03 | 0 | 0.07 | 0.04 |
| 2.85 | 1.51 | 0.90 | 0.10 | 0.04 | 0.09 | 2.14 | 0.93 | 0.11 | 0.21 | 0 | 0.08 | 0.09 | 0.02 | 0.12 | 0.07 |
| 2.95 | 1.51 | 0.74 | 0.15 | 0.07 | 0.13 | 1.87 | 0.79 | 0.14 | 0.28 | 0 | 0.30 | 0.18 | 0.07 | 0.31 | 0.21 |
| 3.05 | 1.82 | 0.56 | 0.15 | 0.08 | 0.14 | 1.62 | 0.68 | 0.18 | 0.36 | 0.01 | 0.80 | 0.38 | 0.11 | 0.47 | 0.40 |
| 3.15 | 1.70 | 0.49 | 0.20 | 0.14 | 0.17 | 1.37 | 0.62 | 0.24 | 0.40 | 0.06 | 1.54 | 0.96 | 0.20 | 0.61 | 0.56 |
| 3.25 | 1.84 | 0.52 | 0.24 | 0.20 | 0.27 | 1.20 | 0.61 | 0.35 | 0.51 | 0.14 | 2.18 | 1.50 | 0.20 | 0.58 | 0.73 |
| 3.35 | 2.11 | 0.52 | 0.25 | 0.25 | 0.36 | 1.06 | 0.61 | 0.43 | 0.63 | 0.26 | 2.70 | 1.99 | 0.28 | 0.96 | 0.84 |
| 3.45 | 1.91 | 0.51 | 0.30 | 0.36 | 0.41 | 1.00 | 0.66 | 0.60 | 0.70 | 0.49 | 3.21 | 2.67 | 0.88 | 1.07 | 1.29 |
| 3.55 | 2.21 | 0.51 | 0.33 | 0.42 | 0.57 | 0.98 | 0.67 | 0.67 | 0.83 | 0.77 | 3.03 | 3.11 | 1.09 | 1.37 | 1.23 |
| 3.65 | 1.95 | 0.54 | 0.44 | 0.48 | 0.62 | 1.00 | 0.74 | 0.83 | 0.94 | 1.17 | 3.19 | 3.13 | 1.29 | 1.62 | 1.43 |
| 3.75 | 1.96 | 0.54 | 0.52 | 0.64 | 0.71 | 1.01 | 0.79 | 0.98 | 0.98 | 1.58 | 3.38 | 3.75 | 1.15 | 1.62 | 1.37 |
| 3.85 | 1.98 | 0.56 | 0.53 | 0.66 | 0.69 | 0.99 | 0.90 | 1.07 | 1.07 | 1.75 | 3.44 | 3.85 | 1.07 | 1.32 | 1.09 |
| 3.95 | 2.12 | 0.54 | 0.56 | 0.68 | 0.81 | 0.90 | 1.00 | 1.16 | 1.19 | 1.93 | 3.35 | 3.44 | 0.62 | 0.95 | 0.83 |
| 4.05 | 1.86 | 0.56 | 0.69 | 0.83 | 0.82 | 0.87 | 1.08 | 1.26 | 1.28 | 2.13 | 2.72 | 2.85 | 0.44 | 0.77 | 0.62 |
| 4.15 | 1.85 | 0.56 | 0.79 | 1.02 | 0.86 | 0.87 | 1.18 | 1.32 | 1.38 | 1.95 | 2.17 | 2.01 | 0.36 | 0.63 | 0.87 |
| 4.25 | 1.78 | 0.58 | 0.76 | 0.83 | 0.88 | 0.88 | 1.27 | 1.37 | 1.43 | 1.80 | 1.76 | 1.48 | 0.28 | 0.64 | 0.70 |
| 4.35 | 1.69 | 0.61 | 0.88 | 0.92 | 0.89 | 0.91 | 1.36 | 1.38 | 1.41 | 1.70 | 1.10 | 1.18 | 0.33 | 0.69 | 0.94 |
| 4.45 | 1.75 | 0.63 | 0.82 | 0.91 | 0.92 | 0.96 | 1.50 | 1.41 | 1.42 | 1.50 | 0.93 | 1.01 | 0.51 | 0.82 | 0.79 |
| 4.55 | 1.88 | 0.68 | 0.93 | 1.04 | 0.90 | 0.98 | 1.52 | 1.35 | 1.37 | 1.33 | 0.68 | 0.80 | 0.62 | 0.80 | 0.89 |
| 4.65 | 1.77 | 0.69 | 0.98 | 0.89 | 0.89 | 1.03 | 1.57 | 1.29 | 1.29 | 1.19 | 0.60 | 0.71 | 0.70 | 0.99 | 1.01 |
| 4.75 | 1.64 | 0.72 | 0.90 | 0.84 | 0.86 | 1.08 | 1.58 | 1.23 | 1.20 | 1.12 | 0.56 | 0.66 | 0.71 | 1.04 | 1.12 |
| 4.85 | 1.54 | 0.74 | 0.83 | 0.87 | 0.92 | 1.11 | 1.57 | 1.17 | 1.16 | 1.04 | 0.61 | 0.59 | 0.76 | 1.31 | 1.09 |
| 4.95 | 1.61 | 0.78 | 0.79 | 0.86 | 0.83 | 1.15 | 1.46 | 1.10 | 1.11 | 0.92 | 0.55 | 0.69 | 0.94 | 1.25 | 1.20 |
| 5.05 | 1.50 | 0.81 | 0.85 | 0.79 | 0.87 | 1.16 | 1.38 | 1.05 | 1.06 | 0.98 | 0.61 | 0.70 | 0.94 | 1.39 | 1.14 |
| 5.15 | 1.50 | 0.85 | 0.72 | 0.78 | 0.83 | 1.19 | 1.24 | 1.05 | 1.05 | 0.94 | 0.57 | 0.73 | 1.11 | 1.38 | 1.02 |
| 5.25 | 1.53 | 0.84 | 0.67 | 0.78 | 0.89 | 1.20 | 1.15 | 0.99 | 1.01 | 0.89 | 0.73 | 0.74 | 1.04 | 1.49 | 1.11 |
| 5.35 | 1.48 | 0.87 | 0.64 | 0.82 | 0.85 | 1.20 | 1.09 | 1.04 | 1.04 | 0.97 | 0.61 | 0.76 | 1.20 | 1.38 | 1.29 |
| 5.45 | 1.51 | 0.87 | 0.68 | 0.78 | 0.80 | 1.19 | 1.04 | 1.04 | 1.04 | 0.92 | 0.76 | 0.82 | 1.32 | 1.59 | 1.16 |
| 5.55 | 1.43 | 0.87 | 0.63 | 0.86 | 0.81 | 1.16 | 1.00 | 1.05 | 1.04 | 0.94 | 0.76 | 0.86 | 1.13 | 1.48 | 1.21 |
| 5.65 | 1.50 | 0.85 | 0.60 | 0.86 | 0.75 | 1.16 | 0.96 | 1.04 | 1.07 | 1.02 | 0.83 | 0.89 | 1.32 | 1.47 | 1.18 |
| 5.75 | 1.42 | 0.84 | 0.61 | 0.82 | 0.83 | 1.13 | 1.00 | 1.00 | 1.08 | 1.00 | 0.88 | 0.94 | 1.32 | 1.42 | 1.03 |
| 5.85 | 1.42 | 0.84 | 0.65 | 0.79 | 0.84 | 1.10 | 0.97 | 1.04 | 1.06 | 1.11 | 0.83 | 0.94 | 1.37 | 1.42 | 1.10 |
| 5.95 | 1.38 | 0.86 | 0.64 | 0.81 | 0.86 | 1.10 | 0.95 | 1.05 | 1.06 | 1.15 | 0.93 | 0.87 | 1.38 | 1.41 | 1.05 |

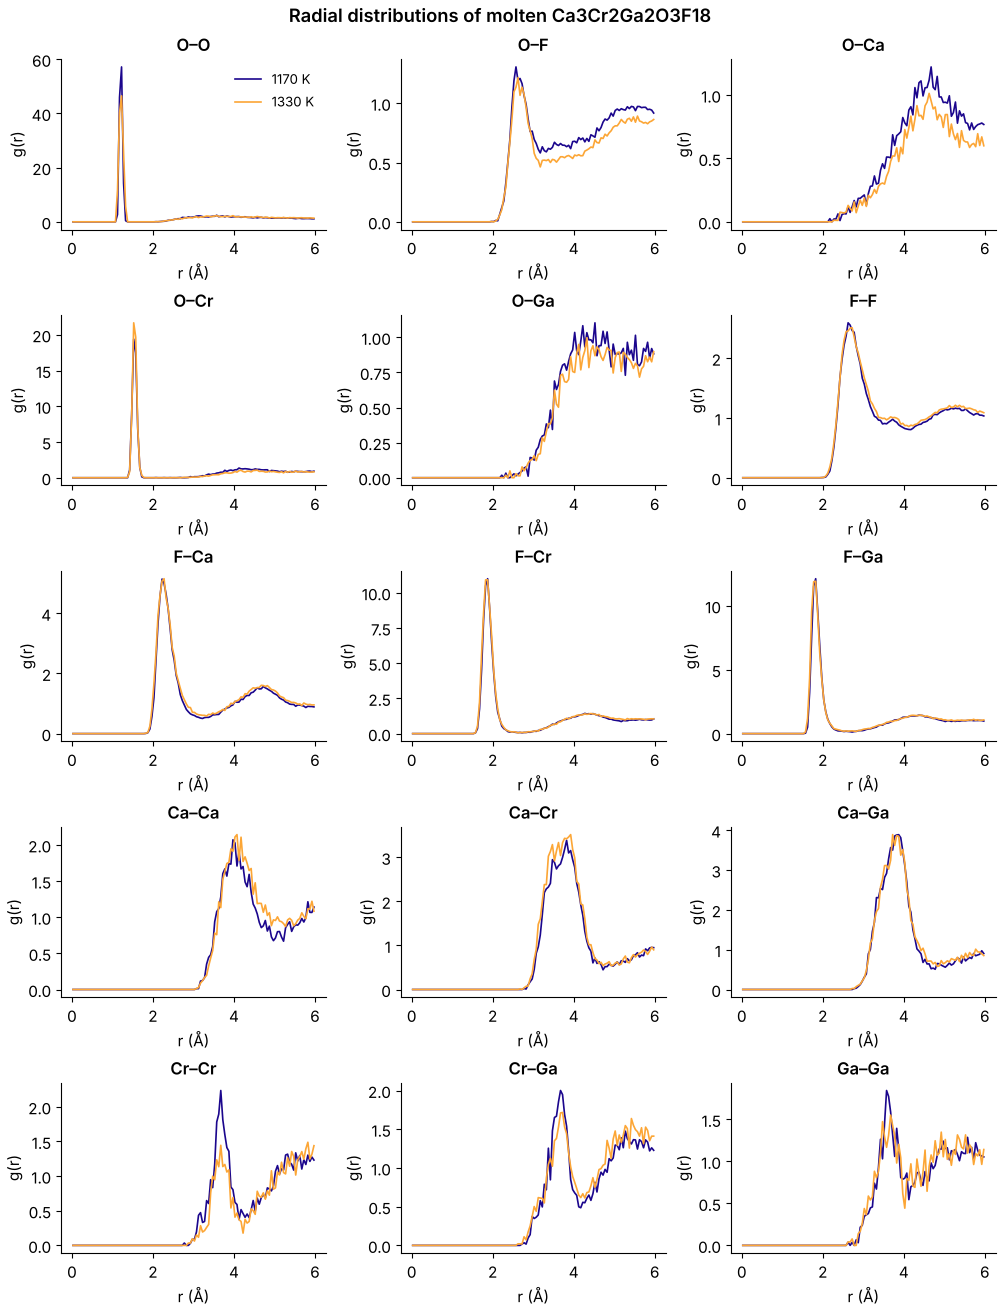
The radial distribution of each pair of elements in molten Ca3Cr2Ga2O3F18, at 1170 and 1330 K.

The number of neighbours is the integral of 4πr²ρ g(r) out to the minimum after the first peak, on the finer steps. A peak under 0.8 doesn't count, and a pair is left out unless g(r), smoothed, then falls to under 1 and under 0.6 of the peak within the range gathered.

| T (K) | Pair | Peak (Å) | Height | Minimum (Å) | Of the second round the first | Of the first round the second |
| --- | --- | --- | --- | --- | --- | --- |
| 1170 | O–O | 1.23 | 57.2 | 1.50 | 0.67 | 0.67 |
| 1330 | O–O | 1.23 | 46.5 | 1.50 | 0.67 | 0.67 |
| 1170 | O–F | 2.58 | 1.3 | 3.30 | 3.00 | 0.50 |
| 1330 | O–F | 2.62 | 1.2 | 3.20 | 2.30 | 0.38 |
| 1170 | O–Cr | 1.53 | 19.4 | 1.90 | 0.33 | 0.50 |
| 1330 | O–Cr | 1.53 | 21.7 | 1.95 | 0.33 | 0.50 |
| 1170 | F–F | 2.62 | 2.6 | 4.15 | 11.22 | 11.22 |
| 1330 | F–F | 2.73 | 2.5 | 4.15 | 10.89 | 10.89 |
| 1170 | F–Ca | 2.23 | 5.1 | 3.25 | 1.17 | 6.99 |
| 1330 | F–Ca | 2.27 | 5.2 | 3.30 | 1.18 | 7.07 |
| 1170 | F–Cr | 1.88 | 11.0 | 2.75 | 0.57 | 5.16 |
| 1330 | F–Cr | 1.88 | 10.9 | 2.70 | 0.56 | 5.05 |
| 1170 | F–Ga | 1.83 | 12.1 | 2.75 | 0.57 | 5.16 |
| 1330 | F–Ga | 1.83 | 11.9 | 2.80 | 0.56 | 5.02 |
| 1170 | Ca–Ca | 3.98 | 2.1 | 5.00 | 2.74 | 2.74 |
| 1330 | Ca–Ca | 4.08 | 2.1 | 5.25 | 3.24 | 3.24 |
| 1170 | Ca–Cr | 3.83 | 3.4 | 4.80 | 2.45 | 3.67 |
| 1330 | Ca–Cr | 3.93 | 3.5 | 4.95 | 2.61 | 3.92 |
| 1170 | Ca–Ga | 3.88 | 3.9 | 4.75 | 2.57 | 3.85 |
| 1330 | Ca–Ga | 3.73 | 3.9 | 4.85 | 2.48 | 3.72 |
| 1170 | Cr–Cr | 3.68 | 2.2 | 4.35 | 0.81 | 0.81 |
| 1330 | Cr–Cr | 3.68 | 1.4 | 4.25 | 0.50 | 0.50 |
| 1170 | Cr–Ga | 3.68 | 2.0 | 4.20 | 0.84 | 0.84 |
| 1330 | Cr–Ga | 3.73 | 1.7 | 4.25 | 0.79 | 0.79 |
| 1170 | Ga–Ga | 3.58 | 1.8 | 4.20 | 0.78 | 0.78 |
| 1330 | Ga–Ga | 3.68 | 1.6 | 4.05 | 0.61 | 0.61 |

The same integral, out to about a covalent bond's length, shows bonds between elements that were given negative nominal charges, which those charges don't allow for. The crystal's are counted for as many atoms.

| T (K) | Pair | Within (Å) | Bonds in the box |
| --- | --- | --- | --- |
| crystal at rest | O–O | 1.70 | 12.0 |
| 1170 | O–O | 1.70 | 12.0 |
| 1330 | O–O | 1.70 | 12.0 |

## Diffusion

The mean squared displacement of O, in Å²:

| Time (ps) | 1170 K | 1330 K |
| --- | --- | --- |
| 0.1 | 1.00 | 1.13 |
| 0.2 | 2.62 | 3.07 |
| 0.3 | 4.09 | 5.02 |
| 0.4 | 5.46 | 7.01 |
| 0.7 | 8.98 | 12.64 |
| 1.2 | 13.27 | 20.22 |
| 1.9 | 17.72 | 28.59 |
| 3.1 | 24.25 | 39.64 |
| 5.0 | 31.72 | 52.65 |
| 7.5 | 37.62 | 66.93 |
| 10.0 | 41.08 | 83.96 |
| 12.5 | 42.20 | 99.11 |
| 15.0 | 43.71 | 118.30 |
| 17.5 | 47.32 | 133.16 |
| 20.0 | 46.05 | 153.83 |

The mean squared displacement of F, in Å²:

| Time (ps) | 1170 K | 1330 K |
| --- | --- | --- |
| 0.1 | 0.42 | 0.51 |
| 0.2 | 0.77 | 1.00 |
| 0.3 | 1.02 | 1.40 |
| 0.4 | 1.22 | 1.74 |
| 0.7 | 1.68 | 2.58 |
| 1.2 | 2.26 | 3.70 |
| 1.9 | 2.96 | 5.03 |
| 3.1 | 4.04 | 7.10 |
| 5.0 | 5.60 | 10.13 |
| 7.5 | 7.39 | 13.86 |
| 10.0 | 8.96 | 17.04 |
| 12.5 | 10.51 | 20.41 |
| 15.0 | 11.96 | 23.41 |
| 17.5 | 13.23 | 26.37 |
| 20.0 | 14.42 | 29.84 |

The mean squared displacement of Ca, in Å²:

| Time (ps) | 1170 K | 1330 K |
| --- | --- | --- |
| 0.1 | 0.29 | 0.34 |
| 0.2 | 0.49 | 0.62 |
| 0.3 | 0.65 | 0.86 |
| 0.4 | 0.78 | 1.07 |
| 0.7 | 1.06 | 1.59 |
| 1.2 | 1.41 | 2.25 |
| 1.9 | 1.85 | 3.06 |
| 3.1 | 2.46 | 4.44 |
| 5.0 | 3.48 | 6.48 |
| 7.5 | 4.72 | 9.13 |
| 10.0 | 5.94 | 11.94 |
| 12.5 | 7.22 | 14.41 |
| 15.0 | 8.54 | 16.94 |
| 17.5 | 9.60 | 19.66 |
| 20.0 | 11.17 | 22.73 |

The mean squared displacement of Cr, in Å²:

| Time (ps) | 1170 K | 1330 K |
| --- | --- | --- |
| 0.1 | 0.15 | 0.19 |
| 0.2 | 0.35 | 0.45 |
| 0.3 | 0.52 | 0.69 |
| 0.4 | 0.64 | 0.91 |
| 0.7 | 0.91 | 1.41 |
| 1.2 | 1.16 | 2.02 |
| 1.9 | 1.47 | 2.81 |
| 3.1 | 1.98 | 4.09 |
| 5.0 | 2.73 | 6.15 |
| 7.5 | 3.63 | 8.69 |
| 10.0 | 4.37 | 10.88 |
| 12.5 | 5.18 | 13.41 |
| 15.0 | 6.15 | 15.88 |
| 17.5 | 6.83 | 17.56 |
| 20.0 | 7.31 | 20.61 |

The mean squared displacement of Ga, in Å²:

| Time (ps) | 1170 K | 1330 K |
| --- | --- | --- |
| 0.1 | 0.17 | 0.20 |
| 0.2 | 0.38 | 0.49 |
| 0.3 | 0.56 | 0.75 |
| 0.4 | 0.69 | 0.97 |
| 0.7 | 0.96 | 1.51 |
| 1.2 | 1.32 | 2.23 |
| 1.9 | 1.74 | 3.08 |
| 3.1 | 2.36 | 4.44 |
| 5.0 | 3.24 | 6.40 |
| 7.5 | 4.42 | 8.75 |
| 10.0 | 5.46 | 11.01 |
| 12.5 | 6.46 | 13.55 |
| 15.0 | 7.53 | 15.59 |
| 17.5 | 8.20 | 17.85 |
| 20.0 | 9.05 | 20.20 |

D is a sixth of the slope between a tenth and four tenths of the run, with an error from resampling the atoms. The table has it in 10⁻⁵ cm²/s, which is a tenth of an Å²/ps.

| Element | 1170 K | 1330 K |
| --- | --- | --- |
| O | 1.55 ± 0.28 | 11.20 ± 2.72 |
| F | 0.98 ± 0.05 | 2.15 ± 0.13 |
| Ca | 0.84 ± 0.09 | 1.78 ± 0.17 |
| Cr | 0.52 ± 0.08 | 1.57 ± 0.29 |
| Ga | 0.64 ± 0.09 | 1.53 ± 0.24 |

No ionic conductivity is given for a run that isn't fluid, or in which 3% of the anions or more are bonded to one another.

## Viscosity

The viscosity is V/kT times the integral of a shear stress's correlation with itself. Five independent shear stresses were followed, each in two halves of the run, and the error is the standard error of those ten. The table has the integral in mPa s against its upper limit.

| Limit (ps) | 1170 K | 1330 K |
| --- | --- | --- |
| 0.2 | 1.31 ± 0.11 | 1.04 ± 0.05 |
| 0.4 | 1.71 ± 0.22 | 1.34 ± 0.10 |
| 0.6 | 2.12 ± 0.32 | 1.49 ± 0.15 |
| 0.8 | 2.42 ± 0.41 | 1.63 ± 0.18 |
| 1.0 | 2.68 ± 0.49 | 1.74 ± 0.21 |
| 1.2 | 2.88 ± 0.56 | 1.82 ± 0.24 |
| 1.4 | 3.10 ± 0.65 | 1.90 ± 0.25 |
| 1.6 | 3.26 ± 0.71 | 1.95 ± 0.26 |
| 1.8 | 3.38 ± 0.78 | 1.94 ± 0.29 |
| 2.0 | 3.48 ± 0.82 | 1.99 ± 0.29 |
| 2.2 | 3.63 ± 0.86 | 1.97 ± 0.33 |
| 2.4 | 3.84 ± 0.90 | 2.00 ± 0.37 |
| 2.6 | 3.99 ± 0.97 | 2.02 ± 0.41 |
| 2.8 | 4.13 ± 1.05 | 2.14 ± 0.48 |
| 3.0 | 4.15 ± 1.10 | 2.16 ± 0.54 |
| 3.2 | 4.22 ± 1.15 | 2.14 ± 0.59 |
| 3.4 | 4.28 ± 1.20 | 2.16 ± 0.63 |
| 3.6 | 4.31 ± 1.19 | 2.18 ± 0.64 |
| 3.8 | 4.28 ± 1.22 | 2.15 ± 0.67 |
| 4.0 | 4.21 ± 1.26 | 2.17 ± 0.68 |

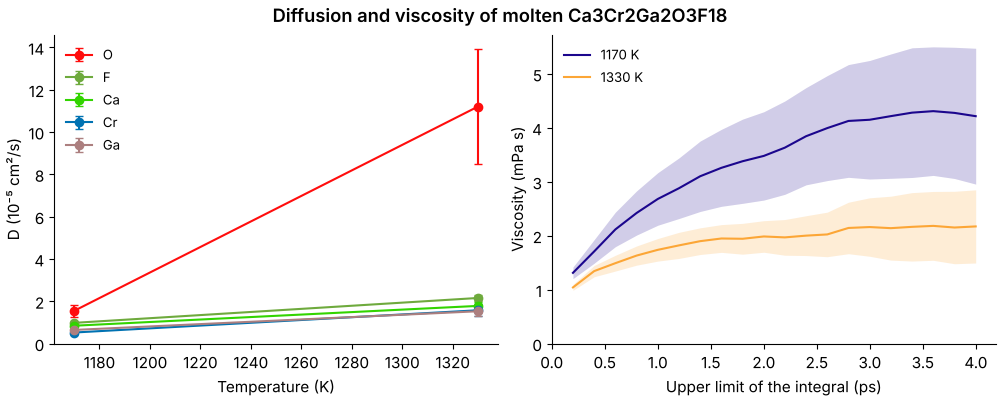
Each element's diffusion coefficient in molten Ca3Cr2Ga2O3F18 against temperature (left), and the Green–Kubo integral of its shear stress with its standard error (right). Its noise grows with the limit, so a viscosity is read from the first stretch that rises by under 15%, if there is one, and leaves out any later drift.

Noise grows with the limit, so the value taken is the mean over the first stretch, from 0.6, 1, 1.4 or 2 ps to twice that, in which the integral rises by under 15%. Half that stretch's change is added to its error in quadrature. Failing such a stretch the last is used, and gives only a lower limit if the rise is larger than the error. At 1170 K it is 4.05 ± 1.13 mPa s, from 2 to 4 ps. At 1330 K it is 1.89 ± 0.28 mPa s, from 1 to 2 ps.
